# Thermoelectric transport: K16CaPb11Br32O4, polymorph F1

The bands are VASP's, in r²SCAN, with a Hubbard U where the polymorph has one.

The nominal charges in K16CaPb11Br32O4 are K +1, Ca +2, Pb +2, Br -1 and O -2.

## Thermoelectric transport in K16CaPb11Br32O4 (F1)

The values are those of one ordering, F1-1, which stands for 77% of the polymorph at 300 K. The other orderings are left out, and so is the scattering by disorder. The bands, and any rates of scattering, are those of the calculation of the carriers.

### From the bands alone

The Seebeck coefficient S is the mean entropy that a carrier takes with it, over its charge. It depends on how the time between collisions changes with energy, and not on its size, so with few carriers, all of one kind, the bands nearly settle it. Rigid bands are filled to each doping. Two simple models show how much it hangs on the scattering: one time for all carriers, and a rate in proportion to the density of states, as sound waves give. σ/τ is the conductivity for each second of that one time. A mean S is tr(σS)/tr σ, in which each direction counts by its conductivity, so off-diagonal terms can put it outside the three entries shown. The second model's rate can turn the sign of S, which is that model's doing and no prediction. Where heat excites about as many carriers as the doping gives, electrons and holes cancel in S, which then hangs on the gap and on the ratio of their times.

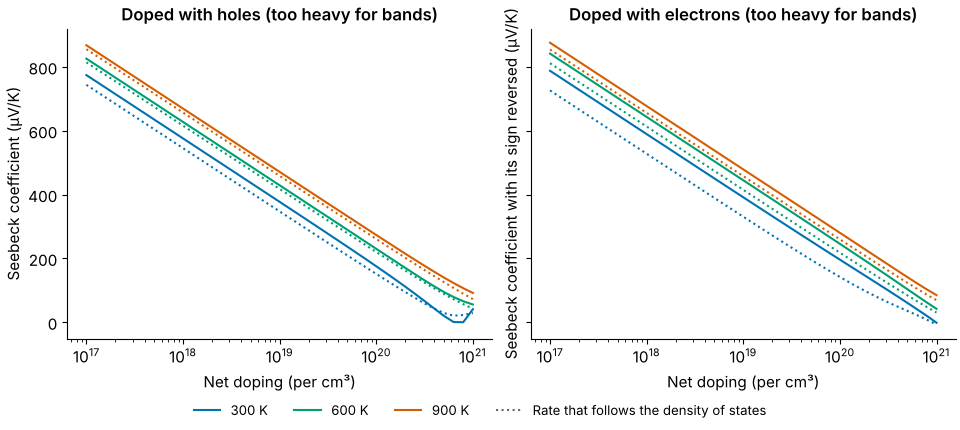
The Seebeck coefficient of K16CaPb11Br32O4 (F1) from its bands alone, for grains side by side. Solid lines give every carrier the same time between collisions, and dotted ones a rate of scattering in proportion to the density of states. Where the carriers are too heavy for bands, the values are only formal.

With holes, which are too heavy for band transport, so that these are formal values, BoltzTraP2's sums give the following, with S in μV/K:

| T (K) | Net doping per cm³ | Fermi level into the band (eV) | S xx | S yy | S zz | Mean S | Mean S in the second model | σ/τ (S/(m s)) |
| --- | --- | --- | --- | --- | --- | --- | --- | --- |
| 300 | 10¹⁷ | −0.197 | +786 | +780 | +767 | +775 | +744 | 3.48×10¹⁴ |
| 300 | 3×10¹⁷ | −0.169 | +691 | +685 | +673 | +680 | +649 | 1.04×10¹⁵ |
| 300 | 10¹⁸ | −0.137 | +587 | +582 | +569 | +576 | +546 | 3.48×10¹⁵ |
| 300 | 3×10¹⁸ | −0.109 | +492 | +487 | +474 | +481 | +451 | 1.04×10¹⁶ |
| 300 | 10¹⁹ | −0.077 | +388 | +383 | +370 | +377 | +347 | 3.43×10¹⁶ |
| 300 | 3×10¹⁹ | −0.048 | +293 | +289 | +274 | +282 | +253 | 9.97×10¹⁶ |
| 300 | 10²⁰ | −0.014 | +184 | +187 | +167 | +175 | +152 | 2.98×10¹⁷ |
| 300 | 3×10²⁰ | +0.023 | +74 | +101 | +61 | +72 | +63 | 6.49×10¹⁷ |
| 300 | 10²¹ | +0.106 | −52 | +130 | +38 | +41 | +29 | 7.16×10¹⁷ |
| 600 | 10¹⁷ | −0.438 | +817 | +880 | +819 | +826 | +814 | 1.69×10¹⁴ |
| 600 | 3×10¹⁷ | −0.382 | +722 | +786 | +724 | +731 | +720 | 5.08×10¹⁴ |
| 600 | 10¹⁸ | −0.319 | +618 | +682 | +621 | +628 | +616 | 1.69×10¹⁵ |
| 600 | 3×10¹⁸ | −0.262 | +523 | +588 | +526 | +533 | +521 | 5.07×10¹⁵ |
| 600 | 10¹⁹ | −0.200 | +419 | +484 | +422 | +429 | +418 | 1.68×10¹⁶ |
| 600 | 3×10¹⁹ | −0.142 | +324 | +390 | +327 | +334 | +323 | 4.94×10¹⁶ |
| 600 | 10²⁰ | −0.077 | +217 | +290 | +223 | +230 | +220 | 1.54×10¹⁷ |
| 600 | 3×10²⁰ | −0.010 | +116 | +206 | +129 | +136 | +129 | 3.85×10¹⁷ |
| 600 | 10²¹ | +0.093 | +15 | +123 | +56 | +56 | +42 | 7.47×10¹⁷ |
| 900 | 10¹⁷ | −0.694 | +852 | +928 | +865 | +868 | +856 | 1.10×10¹⁴ |
| 900 | 3×10¹⁷ | −0.609 | +758 | +833 | +771 | +773 | +761 | 3.30×10¹⁴ |
| 900 | 10¹⁸ | −0.516 | +654 | +729 | +667 | +670 | +657 | 1.10×10¹⁵ |
| 900 | 3×10¹⁸ | −0.430 | +559 | +635 | +572 | +575 | +563 | 3.30×10¹⁵ |
| 900 | 10¹⁹ | −0.337 | +456 | +531 | +469 | +471 | +459 | 1.09×10¹⁶ |
| 900 | 3×10¹⁹ | −0.251 | +361 | +437 | +374 | +377 | +364 | 3.24×10¹⁶ |
| 900 | 10²⁰ | −0.154 | +257 | +334 | +271 | +274 | +261 | 1.04×10¹⁷ |
| 900 | 3×10²⁰ | −0.060 | +161 | +243 | +179 | +181 | +168 | 2.76×10¹⁷ |
| 900 | 10²¹ | +0.067 | +72 | +144 | +92 | +92 | +73 | 6.45×10¹⁷ |

With four different tenths of the k-points left out of the fit, the mean S at 300 K and 10¹⁹ holes per cm³ is +377.8, +377.7, +379.1 and +376.7.

With electrons, which are too heavy for band transport, so that these are formal values, BoltzTraP2's sums give the following, with S in μV/K:

| T (K) | Net doping per cm³ | Fermi level into the band (eV) | S xx | S yy | S zz | Mean S | Mean S in the second model | σ/τ (S/(m s)) |
| --- | --- | --- | --- | --- | --- | --- | --- | --- |
| 300 | 10¹⁷ | −0.190 | −789 | −776 | −802 | −788 | −726 | 4.27×10¹⁴ |
| 300 | 3×10¹⁷ | −0.161 | −695 | −681 | −707 | −693 | −632 | 1.28×10¹⁵ |
| 300 | 10¹⁸ | −0.130 | −591 | −577 | −603 | −590 | −528 | 4.26×10¹⁵ |
| 300 | 3×10¹⁸ | −0.102 | −497 | −483 | −509 | −495 | −434 | 1.27×10¹⁶ |
| 300 | 10¹⁹ | −0.070 | −393 | −379 | −405 | −392 | −331 | 4.20×10¹⁶ |
| 300 | 3×10¹⁹ | −0.041 | −300 | −285 | −311 | −298 | −238 | 1.22×10¹⁷ |
| 300 | 10²⁰ | −0.007 | −201 | −182 | −210 | −196 | −142 | 3.69×10¹⁷ |
| 300 | 3×10²⁰ | +0.029 | −113 | −85 | −117 | −104 | −66 | 8.65×10¹⁷ |
| 300 | 10²¹ | +0.091 | −3 | +36 | −3 | +1 | +7 | 1.37×10¹⁸ |
| 600 | 10¹⁷ | −0.437 | −850 | −827 | −851 | −842 | −812 | 2.06×10¹⁴ |
| 600 | 3×10¹⁷ | −0.380 | −755 | −733 | −757 | −747 | −717 | 6.17×10¹⁴ |
| 600 | 10¹⁸ | −0.318 | −651 | −629 | −653 | −643 | −613 | 2.06×10¹⁵ |
| 600 | 3×10¹⁸ | −0.261 | −557 | −534 | −558 | −549 | −519 | 6.16×10¹⁵ |
| 600 | 10¹⁹ | −0.198 | −453 | −430 | −454 | −445 | −415 | 2.04×10¹⁶ |
| 600 | 3×10¹⁹ | −0.141 | −358 | −335 | −360 | −350 | −321 | 6.03×10¹⁶ |
| 600 | 10²⁰ | −0.076 | −254 | −231 | −255 | −246 | −218 | 1.91×10¹⁷ |
| 600 | 3×10²⁰ | −0.011 | −159 | −133 | −158 | −149 | −126 | 4.94×10¹⁷ |
| 600 | 10²¹ | +0.081 | −56 | −27 | −49 | −42 | −30 | 9.91×10¹⁷ |
| 900 | 10¹⁷ | −0.697 | −888 | −867 | −882 | −876 | −855 | 1.32×10¹⁴ |
| 900 | 3×10¹⁷ | −0.612 | −794 | −772 | −788 | −781 | −760 | 3.96×10¹⁴ |
| 900 | 10¹⁸ | −0.518 | −690 | −668 | −684 | −678 | −656 | 1.32×10¹⁵ |
| 900 | 3×10¹⁸ | −0.433 | −595 | −573 | −589 | −583 | −561 | 3.96×10¹⁵ |
| 900 | 10¹⁹ | −0.339 | −492 | −470 | −485 | −479 | −458 | 1.31×10¹⁶ |
| 900 | 3×10¹⁹ | −0.253 | −397 | −375 | −391 | −384 | −363 | 3.90×10¹⁶ |
| 900 | 10²⁰ | −0.157 | −294 | −271 | −286 | −280 | −260 | 1.25×10¹⁷ |
| 900 | 3×10²⁰ | −0.065 | −200 | −177 | −191 | −185 | −166 | 3.38×10¹⁷ |
| 900 | 10²¹ | +0.058 | −105 | −82 | −88 | −85 | −69 | 7.91×10¹⁷ |

With four different tenths of the k-points left out of the fit, the mean S at 300 K and 10¹⁹ electrons per cm³ is −392.1, −388.7, −392.2 and −392.4.

### Limits

The error bar on a Seebeck coefficient from the bands alone is its largest change when a tenth of the k-points is left out of the fit. That covers the sampling alone, and not the functional or the model. Spin–orbit coupling is left out of F1-1, though heavy elements make up much of a band edge in the run that relaxed the cell, so that side's mass is uncertain. No power factor is given for holes. The holes' conductivity mass is over 3 electron masses, so they would go only about an atomic spacing between collisions, and band transport doesn't describe them. No power factor is given for electrons. The electrons' conductivity mass is over 3 electron masses, so they would go only about an atomic spacing between collisions, and band transport doesn't describe them. The holes are so heavy that they may hop, and the Seebeck coefficient of a band then doesn't apply. The electrons are so heavy that they may hop, and the Seebeck coefficient of a band then doesn't apply. The bands are taken as rigid, and as they are at 0 K. Whether the crystal can be doped so far, or survives these temperatures, isn't decided here.
